# Isotope shifts of the vibrations: NiH2BrN, polymorph S53

The nominal charges in NiH2BrN are Ni +2, H +1, Br -1 and N -3.

The modes are from r²SCAN+rVV10 with a Hubbard U of 4.32 eV on Ni, in our DFT code. The log of the vibrations tells of the spins and the U.

Changing an isotope changes the masses and leaves the force constants alone, so the shifts show which atoms each line belongs to. The dynamical matrix was built again from the force constants that were calculated for the vibrations at Γ, with each of the elements below in turn given another mass, and modes were paired by the overlap of their eigenvectors. A star marks a pair whose squared overlap is under 0.7, where the new mass mixes neighbouring modes and the shift means little. The masses are physical constants.

| Element | Usual mass (amu) | Substituted mass (amu) |
| --- | --- | --- |
| H | 1.008 | 2.014 |
| N | 14.007 | 15.000 |
| Ni | 58.693 | 61.928 |
| Br | 79.904 | 80.916 |

| cm⁻¹ | Symmetry | H's share (%), and shift with ²H (cm⁻¹) | N's share (%), and shift with ¹⁵N (cm⁻¹) | Ni's share (%), and shift with ⁶²Ni (cm⁻¹) | Br's share (%), and shift with ⁸¹Br (cm⁻¹) |
| --- | --- | --- | --- | --- | --- |
| 54.4 | Eg | 2, -0.47 | 10, -0.20 | 37, -0.55 | 51, -0.18 |
| 69.5 | B1g | 0, -0.02 | 1, -0.02 | 95, -1.75 | 4, -0.02 |
| 81.5 | Eg | 0, -0.18 | 0, 0.00 | 32, -0.69 | 68, -0.35 |
| 92.7 | Eu | 0, -0.02 | 1, -0.03 | 21, -0.55 | 78, -0.45 |
| 98.7 | A2u | 1, -0.71 | 0, -0.02 | 3, -0.09 | 95, -0.59 |
| 101.5 | B2u | 2, -1.01 | 0, 0.00 | 98, -2.63 | 0, 0.00 |
| 103.0 | A2g | 5, -2.65 | 24, -0.86 | 71, -1.96 | 0, 0.00 |
| 106.7 | Eg | 2, -0.95 | 1, -0.03 | 29, -0.78 | 69, -0.46 |
| 124.8 | B1g | 0, -0.07 | 0, -0.02 | 4, -0.14 | 95, -0.75 |
| 128.7 | A1g | 0, -0.07 | 1, -0.03 | 3, -0.09 | 97, -0.78 |
| 129.5 | Eu | 0, -0.09 | 1, -0.03 | 44, -1.49 | 55, -0.45 |
| 134.3 | A2u | 4, -3.76 | 0, -0.01 | 55, -1.93 | 41, -0.35 |
| 142.0 | B1u | 40, -22.59 | 60, -2.91 | 0, 0.00 | 0, 0.00 |
| 153.9 | B2g | 4, -2.99 | 30, -1.61 | 66, -2.74 | 0, 0.00 |
| 169.5 | Eu | 3, -2.83 | 15, -0.90 | 67, -3.02 | 14, -0.15 |
| 192.2 | A2u | 42, -28.52 | 46, -3.06 | 0, -0.01 | 12, -0.14 |
| 195.5 | A1g | 0, -0.18 | 1, -0.04 | 96, -4.98 | 3, -0.03 |
| 231.0 | Eg | 31, -29.69 | 57, -4.47 | 1, -0.06 | 12, -0.17 |
| 476.1 | Eu | 13, -34.85 | 86, -13.84 | 0, -0.02 | 1, -0.03 |
| 490.8 | B1g | 17, -48.18 | 82, -13.72 | 0, -0.04 | 1, -0.02 |
| 499.7 | A1g | 11, -26.46 | 88, -14.82 | 1, -0.13 | 1, -0.02 |
| 538.6 | B1u | 67, -102.58 | 33, -5.84 | 0, 0.00 | 0, 0.00 |
| 545.9 | A2g | 15, -54.01 | 56, -10.37 | 29, -4.14 | 0, 0.00 |
| 554.2 | B2g | 8, -20.41 | 59, -10.94 | 34, -4.90 | 0, 0.00 |
| 561.8 | Eu | 12, -38.85 | 59, -11.24 | 29, -4.31 | 0, 0.00 |
| 599.3 | Eg | 75, -125.31 | 24, -4.78 | 1, -0.16 | 0, -0.01 |
| 604.7 | A2u | 60, -100.57 | 36, -7.33 | 4, -0.62 | 0, 0.00 |
| 802.7 | Eg | 99, -230.78 | 0, -0.09 | 1, -0.18 | 0, 0.00 |
| 810.3 | A1u | 100, -237.06 | 0, 0.00 | 0, 0.00 | 0, 0.00 |
| 857.3 | A2g | 79, -166.43 | 21, -5.75 | 0, -0.01 | 0, 0.00 |
| 884.6 | B2u | 98, -252.51 | 0, 0.00 | 2, -0.46 | 0, 0.00 |
| 886.8 | Eu | 82, -185.24 | 18, -5.03 | 0, -0.04 | 0, 0.00 |
| 898.8 | B1g | 83, -193.17 | 17, -4.88 | 0, -0.08 | 0, 0.00 |
| 1553.9 | Eu | 92, -412.47 | 8, -3.90 | 0, 0.00 | 0, 0.00 |
| 1599.7 | B2g | 93, -428.02 | 7, -3.74 | 0, 0.00 | 0, 0.00 |
| 1613.5 | A1g | 93, -433.31 | 7, -3.57 | 0, -0.01 | 0, 0.00 |
| 3454.9 | B2g | 96, -955.29 | 4, -5.08 | 0, 0.00 | 0, 0.00 |
| 3456.7 | Eu | 96, -955.79 | 4, -5.08 | 0, 0.00 | 0, 0.00 |
| 3456.9 | A1g | 96, -955.72 | 4, -5.08 | 0, 0.00 | 0, 0.00 |
| 3518.8 | Eg | 92, -931.19 | 8, -9.32 | 0, 0.00 | 0, 0.00 |
| 3520.1 | B1u | 92, -932.26 | 8, -9.26 | 0, 0.00 | 0, 0.00 |
| 3523.7 | A2u | 92, -933.30 | 8, -9.23 | 0, 0.00 | 0, 0.00 |

For a small change of mass, or a mode that the element dominates, and unless the mode mixes with a near one of its own symmetry, a shift is close to ω[√(1 − s(1 − m/m′)) − 1], where m and m′ are the two masses and s is the element's share of the kinetic energy. That is exact for a diatomic molecule, and for any mode to first order in the change of mass. For the mode at 3457 cm⁻¹ (Eu) with ²H that is 3456.7 × [√(1 − 0.956 × 0.4995) − 1] = -957.66 cm⁻¹, against -955.79 from the whole matrix. The shifts are harmonic, and leave out the change of volume and the disorder of a mixture of isotopes.

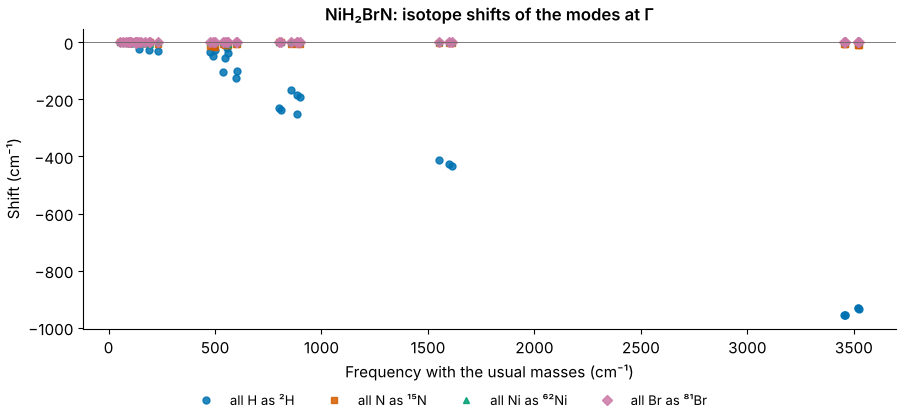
How far each real mode at Γ of polymorph S53 of NiH2BrN moves when all atoms of one element are given another isotope's mass.
